# Compression and biaxial strain: KSe5Br3N4O3, polymorph S44

The nominal charges in KSe5Br3N4O3 are K +1, Se +4, Br -1, N -3 and O -2.

## Compression and biaxial strain of KSe5Br3N4O3, polymorph S44

The elastic constants hold for small strains. These calculations go further, to see how the crystal stiffens under pressure, which of its bonds give way, and what it would cost to hold it to a substrate. They also follow its gap.

### The set-up

The settings and the unstrained structure are those of the elastic constants: VASP with plane waves up to 600 eV and r²SCAN+rVV10, in a cell of 32 atoms with a 3×2×2 k-mesh. There is no spin polarisation or spin–orbit coupling. Normal stresses first have the finite basis's offset taken off, which the strained cells put at 0.090 GPa, with tension positive, times the unstrained volume over the cell's own. The unstrained cell keeps a stress of 0.006 -0.002 0.005 -0.001 -0.008 -0.002 GPa, with tension positive and in the order xx, yy, zz, yz, xz, xy. All pressures, stresses and energies here are counted from the unstrained cell's. A gap is the least over the k-mesh and the two k-points at which an earlier k-mesh had its band edges, so an edge that moved elsewhere, or to another k-point that was equivalent before the strain, would be missed. The k-points are in the calculated cell's reciprocal vectors. A relaxation starts from a guess in the open learned potential PET-OMat, as far as that stays near the start, and DFT takes it to forces under 10 meV/Å, or 20 after eight points. One that doesn't get there may end by repeating its best geometry. For each point the listings have VASP's last cycle, its energy in eV and its stress, and then the largest force. The stress is in kbar, in the order xx, yy, zz, xy, yz, zx, and is positive in compression, so a tenth of the mean of the first three is a pressure in GPa. The unstrained cell's last point was:

```
DAV:  14    -0.357145876929E+03    0.15825E-09   -0.23555E-10  1168   0.877E-05
   1 F= -.35714588E+03 E0= -.35714588E+03  d E =-.255070E-23
  in kB      -0.95730    -0.88449    -0.95001     0.01521     0.01253     0.08358
```

The levels, in eV, are:

```
on the mesh  k = 0.0000 0.0000 0.5000  highest filled 0.1652  lowest empty 1.5605
at an edge   k = -0.5000 -0.5000 0.0000  highest filled 0.1680  lowest empty 1.8311
at an edge   k = 0.0000 0.0000 -0.5000  highest filled 0.1652  lowest empty 1.5606
```

The gap is 1.5605 − 0.1680 = 1.3925 eV.

### As a strained film

The (0 0 1) planes are the lattice's most widely spaced, with the normal (0.01, 0.00, 1.00), and are the one orientation tried for a film. That plane is stretched or squeezed equally in all directions, as a substrate would hold it, with a positive misfit for a stretch, while the atoms, the thickness and the tilt of the cell's third axis relax. The cell is bulk crystal, with no surface or interface.

At a misfit of -2.0% the points were:

```
point 1
DAV:  12    -0.356855521531E+03   -0.63896E-06   -0.57969E-06  2216   0.113E-02
   1 F= -.35685552E+03 E0= -.35685552E+03  d E =-.419402E-14
  in kB      32.97613    25.00616    11.84236     1.51534     1.11606    -0.79819
  largest force 3721.9 meV/Å
point 2
DAV:  12    -0.357087775751E+03   -0.34745E-06   -0.26876E-06  1488   0.958E-03
   1 F= -.35708778E+03 E0= -.35708778E+03  d E =-.144707E-31
  in kB       4.09916     3.02968    -0.36511    -0.36180     0.50430     0.45743
  largest force 501.9 meV/Å
point 3
DAV:  12    -0.357081524835E+03   -0.20025E-06   -0.51457E-06  2104   0.125E-02
   1 F= -.35708152E+03 E0= -.35708152E+03  d E =-.173742E-30
  in kB       1.75757     2.10711    -2.06736    -0.44094    -0.26486    -0.03193
  largest force 411.8 meV/Å
point 4
DAV:  11    -0.357104288430E+03    0.70035E-06   -0.26777E-06  1472   0.117E-02
   1 F= -.35710429E+03 E0= -.35710429E+03  d E =-.220516E-28
  in kB       3.41956     2.95324    -0.53114    -0.45348    -0.02397     0.19318
  largest force 49.8 meV/Å
point 5
DAV:   9    -0.357106999043E+03    0.79366E-06   -0.10820E-05  2632   0.156E-02
   1 F= -.35710700E+03 E0= -.35710700E+03  d E =-.319072E-26
  in kB       2.95954     2.60659    -0.93254    -0.36469    -0.02894     0.07632
  largest force 77.5 meV/Å
point 6
DAV:  10    -0.357107371549E+03    0.92553E-06   -0.33879E-06  1752   0.140E-02
   1 F= -.35710737E+03 E0= -.35710737E+03  d E =-.386461E-27
  in kB       2.63240     2.70169    -0.98761    -0.48875     0.02487    -0.01358
  largest force 64.4 meV/Å
point 7
DAV:  10    -0.357108697315E+03    0.25721E-06   -0.13700E-06  1248   0.722E-03
   1 F= -.35710870E+03 E0= -.35710870E+03  d E =-.308836E-22
  in kB       2.89097     2.77377    -0.89395    -0.39521     0.04355     0.13958
  largest force 43.7 meV/Å
point 8
DAV:   9    -0.357108705245E+03   -0.13573E-06   -0.55389E-06  2136   0.124E-02
   1 F= -.35710871E+03 E0= -.35710871E+03  d E =-.680236E-23
  in kB       3.04599     2.49004    -1.19165    -0.55929     0.10424     0.09998
  largest force 50.6 meV/Å
point 9
DAV:   8    -0.357110024642E+03   -0.10166E-05   -0.11279E-05  2360   0.157E-02
   1 F= -.35711002E+03 E0= -.35711002E+03  d E =-.116908E-22
  in kB       2.93545     2.66790    -0.95652    -0.40607     0.00616     0.07171
  largest force 35.5 meV/Å
point 10
DAV:   9    -0.357110464608E+03    0.21879E-06   -0.21195E-06  1416   0.999E-03
   1 F= -.35711046E+03 E0= -.35711046E+03  d E =-.190864E-22
  in kB       2.75527     2.44546    -1.17152    -0.54428     0.02456     0.07550
  largest force 65.0 meV/Å
point 11
DAV:   9    -0.357110679970E+03    0.32928E-06   -0.13084E-06  1312   0.990E-03
   1 F= -.35711068E+03 E0= -.35711068E+03  d E =-.380654E-23
  in kB       2.70837     2.40012    -1.20086    -0.49835    -0.00893     0.07656
  largest force 76.6 meV/Å
point 12
DAV:   7    -0.357111029608E+03    0.63819E-06   -0.38932E-06  1792   0.143E-02
   1 F= -.35711103E+03 E0= -.35711103E+03  d E =-.297099E-23
  in kB       2.74379     2.46966    -1.05587    -0.46838     0.00396     0.05772
  largest force 44.6 meV/Å
point 13
DAV:   8    -0.357111265519E+03    0.13212E-05   -0.66613E-06  2072   0.132E-02
   1 F= -.35711127E+03 E0= -.35711127E+03  d E =-.968263E-22
  in kB       2.75154     2.44208    -1.13127    -0.54654    -0.01827     0.10547
  largest force 46.8 meV/Å
point 14
DAV:   8    -0.357111596568E+03    0.12067E-05   -0.54168E-06  2136   0.150E-02
   1 F= -.35711160E+03 E0= -.35711160E+03  d E =-.102603E-21
  in kB       2.62606     2.38207    -1.22514    -0.55754    -0.03915     0.07506
  largest force 117.9 meV/Å
point 15
DAV:   7    -0.357111862841E+03    0.10553E-05   -0.26363E-06  1768   0.173E-02
   1 F= -.35711186E+03 E0= -.35711186E+03  d E =-.936184E-23
  in kB       2.62477     2.34193    -1.05072    -0.51933    -0.05368     0.05470
  largest force 47.8 meV/Å
point 16
DAV:   8    -0.357112177912E+03    0.68407E-06   -0.35531E-06  1976   0.128E-02
   1 F= -.35711218E+03 E0= -.35711218E+03  d E =-.671173E-23
  in kB       2.57815     2.27854    -0.95475    -0.50005    -0.06981     0.09806
  largest force 78.4 meV/Å
point 17
DAV:   7    -0.357112324015E+03    0.11550E-05   -0.13045E-06  1560   0.150E-02
   1 F= -.35711232E+03 E0= -.35711232E+03  d E =-.454335E-22
  in kB       2.56647     2.28954    -0.93041    -0.54461    -0.01518     0.09133
  largest force 42.0 meV/Å
point 18
DAV:   9    -0.357112358456E+03    0.34474E-06   -0.11281E-06  1472   0.822E-03
   1 F= -.35711236E+03 E0= -.35711236E+03  d E =-.110893E-21
  in kB       2.42931     2.24783    -1.42976    -0.61348    -0.00777     0.04323
  largest force 165.6 meV/Å
point 19
DAV:   7    -0.357112495160E+03   -0.65325E-06   -0.64853E-06  2488   0.240E-02
   1 F= -.35711250E+03 E0= -.35711250E+03  d E =-.401066E-22
  in kB       2.58510     2.42449    -0.70176    -0.58888     0.05898     0.10116
  largest force 86.5 meV/Å
point 20
DAV:   8    -0.357112572994E+03    0.12677E-05   -0.33062E-06  1528   0.116E-02
   1 F= -.35711257E+03 E0= -.35711257E+03  d E =-.239217E-22
  in kB       2.54683     2.34978    -0.94048    -0.55527     0.02823     0.06621
  largest force 10.1 meV/Å
```

The last point's cell, positions and forces are:

```
  volume of cell :      802.58
      direct lattice vectors                 reciprocal lattice vectors
     6.548541700  0.006712716  0.000379089     0.152757645 -0.050159678 -0.008171945
     3.126642404  9.523180693 -0.007482206    -0.000106199  0.105022033 -0.025159583
     1.701661735  3.085279559 12.871502020    -0.000004561  0.000062527  0.077676626

 POSITION                                       TOTAL-FORCE (eV/Angst)
 -----------------------------------------------------------------------------------
      6.62358      1.57693      3.42129        -0.005413     -0.006877     -0.000395
      2.39326      4.52500      5.28659        -0.000909     -0.002241      0.009215
      2.46554      4.85309      4.24170         0.000300      0.002620     -0.009328
      1.03333      2.10040      3.33959         0.005742      0.006176     -0.000374
      5.84139      6.26049      3.77688        -0.004177      0.002941      0.008676
      6.87489      9.62215      5.10099        -0.003563      0.000507     -0.000599
      6.67884      9.60865      4.02142         0.004870      0.000636      0.000933
      6.16291      5.49046      3.06409         0.004610     -0.002895     -0.008549
      4.13438      5.96833      8.34613        -0.000377      0.000544      0.001898
      6.93836     11.84864      9.92153        -0.002338      0.004550      0.001608
      4.54774      8.18723      6.96437         0.003088      0.000882      0.000450
      8.99520     10.14394      8.04860         0.002528      0.000557     -0.000939
      1.52846      1.75165      7.12105        -0.003232     -0.003120     -0.002576
      8.02370      8.75692     10.45485         0.001879     -0.000564      0.002411
      2.42774      3.88484      8.29775        -0.000490     -0.000125      0.000138
      6.42995      9.66754      8.16129        -0.002018      0.000014     -0.001274
      3.16096      6.07727     11.17761         0.000866      0.000939     -0.000232
      4.81635      6.56771      6.97280        -0.001547     -0.000623     -0.000562
      7.24963      4.02716      0.24273         0.000864     -0.000814     -0.000422
      6.70005      7.43084     12.73583        -0.000737      0.001231      0.000096
      8.42249     11.44013     10.47741         0.001676     -0.003743     -0.001632
      6.35197      7.94704     -0.00542         0.001148     -0.001110     -0.000419
      9.76758     10.62162      6.67018         0.000609      0.002278      0.005028
      1.92458      0.26077      0.58286         0.000698      0.000055     -0.000390
      9.42561      9.01195      0.47036        -0.000004      0.000621      0.000175
      9.35521      8.05409      9.76851        -0.000904      0.000756     -0.001105
      5.28667      3.22275      6.25226        -0.001098      0.000112      0.000241
      3.99119      2.89390      1.43919         0.001600     -0.001412     -0.000512
      7.38184      6.62259      7.53441        -0.001598     -0.001435     -0.000379
      6.43896      4.08076     10.66530        -0.000808     -0.000495      0.000709
      2.78661      7.57913      2.34944         0.000487      0.000516     -0.001270
      4.55343      9.42804     10.82022        -0.001750     -0.000480     -0.000619
 -----------------------------------------------------------------------------------
    total drift:                               -0.002296     -0.000428     -0.000283
```

The levels, in eV, are:

```
on the mesh  k = 0.0000 0.0000 0.5000  highest filled 0.3356  lowest empty 1.6741
at an edge   k = -0.5000 -0.5000 0.0000  highest filled 0.3261  lowest empty 1.9312
at an edge   k = 0.0000 0.0000 -0.5000  highest filled 0.3356  lowest empty 1.6741
```

The gap is 1.6741 − 0.3356 = 1.3385 eV.

At a misfit of +2.0% the points were:

```
point 1
DAV:  11    -0.356885436626E+03   -0.37177E-06   -0.77085E-06  2304   0.155E-02
   1 F= -.35688544E+03 E0= -.35688544E+03  d E =-.215514E-26
  in kB     -28.30032   -21.89968   -11.51295    -1.18327    -0.77541     1.14906
  largest force 3154.8 meV/Å
point 2
DAV:  12    -0.357104007428E+03   -0.99454E-06   -0.43573E-06  1960   0.128E-02
   1 F= -.35710401E+03 E0= -.35710401E+03  d E =-.102945E-23
  in kB      -3.61419    -4.37238    -1.63458     0.32406    -0.49949     0.48710
  largest force 825.3 meV/Å
point 3
DAV:  10    -0.357094934847E+03    0.82593E-06   -0.10657E-05  2320   0.196E-02
   1 F= -.35709493E+03 E0= -.35709493E+03  d E =-.200577E-21
  in kB      -3.14972    -4.70614    -2.02798     0.99931    -1.71510     0.37004
  largest force 1645.9 meV/Å
point 4
DAV:  11    -0.357096336323E+03   -0.16626E-06   -0.24995E-06  1624   0.725E-03
   1 F= -.35709634E+03 E0= -.35709634E+03  d E =-.218948E-20
  in kB      -4.57842    -1.99487     0.74183    -0.18043     1.61680    -0.91187
  largest force 2068.7 meV/Å
point 5
DAV:   9    -0.357109733019E+03    0.34952E-06   -0.11411E-05  2808   0.202E-02
   1 F= -.35710973E+03 E0= -.35710973E+03  d E =-.153744E-23
  in kB      -4.55681    -4.02161    -1.10740     0.20238     0.12987     0.02699
  largest force 62.3 meV/Å
point 6
DAV:   9    -0.357111796514E+03    0.29497E-07   -0.26636E-06  1656   0.128E-02
   1 F= -.35711180E+03 E0= -.35711180E+03  d E =-.180541E-23
  in kB      -4.65416    -4.41009    -1.15412     0.41685    -0.16665    -0.01484
  largest force 160.4 meV/Å
point 7
DAV:   9    -0.357113594739E+03   -0.22598E-06   -0.79879E-06  2352   0.122E-02
   1 F= -.35711359E+03 E0= -.35711359E+03  d E =-.111912E-23
  in kB      -4.34839    -3.69859    -1.04375     0.26437     0.11080    -0.03783
  largest force 139.4 meV/Å
point 8
DAV:   9    -0.357114492137E+03    0.44577E-06   -0.47694E-06  1952   0.139E-02
   1 F= -.35711449E+03 E0= -.35711449E+03  d E =-.199568E-20
  in kB      -4.38212    -4.27831    -1.38106     0.42047    -0.31069     0.12669
  largest force 340.5 meV/Å
point 9
DAV:   9    -0.357115425808E+03    0.34817E-06   -0.11780E-05  2928   0.244E-02
   1 F= -.35711543E+03 E0= -.35711543E+03  d E =-.180998E-21
  in kB      -4.26187    -3.53569    -1.06373     0.33513     0.04296     0.07988
  largest force 109.1 meV/Å
point 10
DAV:   8    -0.357115982447E+03   -0.15120E-05   -0.13492E-05  2544   0.171E-02
   1 F= -.35711598E+03 E0= -.35711598E+03  d E =-.614817E-22
  in kB      -4.29628    -3.53645    -0.96053     0.32066     0.03061     0.09137
  largest force 56.0 meV/Å
point 11
DAV:   9    -0.357116525252E+03   -0.25830E-06   -0.86790E-06  2688   0.190E-02
   1 F= -.35711653E+03 E0= -.35711653E+03  d E =-.440019E-23
  in kB      -4.36529    -3.62033    -1.19212     0.34275    -0.04940     0.15300
  largest force 112.1 meV/Å
point 12
DAV:   9    -0.357117166533E+03    0.26566E-07   -0.55925E-06  2280   0.153E-02
   1 F= -.35711717E+03 E0= -.35711717E+03  d E =-.119142E-23
  in kB      -4.27986    -3.61505    -1.24260     0.37832    -0.06863     0.14123
  largest force 138.4 meV/Å
point 13
DAV:   9    -0.357117735188E+03   -0.10684E-06   -0.15005E-05  3288   0.240E-02
   1 F= -.35711774E+03 E0= -.35711774E+03  d E =-.132040E-24
  in kB      -4.36075    -3.48106    -1.51598     0.33348     0.00838     0.14823
  largest force 210.8 meV/Å
point 14
DAV:   8    -0.357117821536E+03    0.82195E-07   -0.42609E-06  1976   0.122E-02
   1 F= -.35711782E+03 E0= -.35711782E+03  d E =-.118333E-24
  in kB      -3.85894    -3.29622    -0.72298     0.51133     0.01687     0.06799
  largest force 132.1 meV/Å
point 15
DAV:   7    -0.357118272812E+03   -0.14391E-05   -0.12777E-05  2904   0.287E-02
   1 F= -.35711827E+03 E0= -.35711827E+03  d E =-.734364E-25
  in kB      -4.10246    -3.30425    -0.98235     0.41238    -0.02775     0.12517
  largest force 42.2 meV/Å
point 16
DAV:   9    -0.357118313967E+03    0.10159E-06   -0.25938E-06  1664   0.138E-02
   1 F= -.35711831E+03 E0= -.35711831E+03  d E =-.257608E-25
  in kB      -4.27709    -3.34742    -1.39215     0.34049    -0.05207     0.17777
  largest force 194.3 meV/Å
point 17
DAV:   7    -0.357118502446E+03    0.34319E-06   -0.44028E-06  2024   0.209E-02
   1 F= -.35711850E+03 E0= -.35711850E+03  d E =-.270098E-25
  in kB      -4.16959    -3.25787    -1.09195     0.35019    -0.01790     0.15451
  largest force 64.8 meV/Å
point 18
DAV:   9    -0.357118488049E+03   -0.45291E-06   -0.10465E-05  2888   0.219E-02
   1 F= -.35711849E+03 E0= -.35711849E+03  d E =-.100366E-25
  in kB      -3.78959    -3.09273    -1.07390     0.46264     0.03305     0.16715
  largest force 92.6 meV/Å
point 19
DAV:   9    -0.357118627961E+03    0.56398E-06   -0.57840E-06  2264   0.181E-02
   1 F= -.35711863E+03 E0= -.35711863E+03  d E =-.247216E-25
  in kB      -4.02106    -3.18267    -0.91394     0.40909    -0.00239     0.11750
  largest force 10.4 meV/Å
```

The last point's cell, positions and forces are:

```
  volume of cell :      826.86
      direct lattice vectors                 reciprocal lattice vectors
     6.814920811  0.006614600 -0.128129886     0.146673637 -0.048214090 -0.005851067
     3.253500554  9.911570681 -0.115295327    -0.000585403  0.100782676 -0.025933347
     1.521454464  3.147991072 12.199439660     0.001534971  0.000446095  0.081664432

 POSITION                                       TOTAL-FORCE (eV/Angst)
 -----------------------------------------------------------------------------------
      7.02467      1.82742      3.08852        -0.000613      0.000881     -0.001618
      2.41675      4.73838      4.85337        -0.000129     -0.003155      0.009384
      2.53114      5.04353      3.80534        -0.000273      0.004080     -0.009525
      1.24688      2.18215      3.23230         0.002038      0.000195      0.001565
      6.20540      6.63272      3.41178         0.002858     -0.003084     -0.006237
      6.91579     10.03522      4.60074        -0.005763     -0.000237      0.005598
      7.06129     10.08914      3.51446         0.005877     -0.001202     -0.005825
      6.38542      5.68612      2.88563        -0.003067      0.001538      0.006465
      3.97586      6.14278      7.74130         0.000052      0.000119     -0.000433
      7.05551     12.16152      9.20561         0.000631     -0.000580      0.000887
      4.51403      8.41983      6.50686        -0.000018     -0.003516      0.000337
      9.01941     10.42620      7.33477         0.003370      0.003464     -0.005584
      4.49979     11.62181      6.85229        -0.002630     -0.000889     -0.000116
      8.15682      9.03740      9.76688         0.000822     -0.001211     -0.000353
      2.35510      3.95210      7.80736        -0.000969     -0.000652     -0.000832
      6.43003      9.93681      7.58560        -0.001329      0.000863     -0.000261
      3.02185      6.32506     10.51450        -0.000137      0.000291      0.000367
      4.75857      6.79820      6.44999        -0.001005      0.003037      0.000188
      7.50851      4.14769      0.13179        -0.001318      0.000293     -0.000328
      6.78447      7.60556     11.90134         0.001004     -0.000292      0.000274
      8.55823     11.79447      9.73969        -0.000870     -0.000059     -0.001183
      6.72608      8.37262     -0.04296         0.000292     -0.000560     -0.000466
      9.91802     11.03620      6.09124         0.000372     -0.000001      0.006806
      2.07429      0.27834      0.49410         0.001872      0.001248      0.000426
      3.17961      9.36911      0.40181        -0.001144      0.001011     -0.004038
      9.45846      8.33698      9.03041         0.000110      0.000885      0.000438
      5.35682      3.29095      5.83361        -0.000252     -0.001113      0.000249
      4.21142      2.95031      1.19793         0.000354      0.000423     -0.000614
      7.32002      6.74761      7.09969        -0.000425     -0.000618      0.000402
      6.40649      4.06615      9.89504         0.000638      0.000351      0.000396
      3.07712      8.25490      2.48428         0.000257     -0.001337      0.003169
      4.42733      9.67857     10.20535        -0.000603     -0.000174      0.000461
 -----------------------------------------------------------------------------------
    total drift:                               -0.000428     -0.002850     -0.001730
```

The levels, in eV, are:

```
on the mesh  k = 0.0000 0.0000 0.5000  highest filled 0.0627  lowest empty 1.4966
at an edge   k = -0.5000 -0.5000 0.0000  highest filled 0.0665  lowest empty 1.7677
at an edge   k = 0.0000 0.0000 -0.5000  highest filled 0.0627  lowest empty 1.4967
```

The gap is 1.4966 − 0.0665 = 1.4301 eV.

The stress that the unstrained cell keeps does work on any strain, which would favour one sign. So the strain energy is the energy less V₀ σ₀:ε, where ε is the whole strain of the relaxed cell. Together, the points are:

| misfit (%) | energy (meV/atom) | strain energy (meV/atom) | from the elastic tensor (meV/atom) | mean tension in the plane (GPa) | strain along the normal (%) | space group | gap (eV) |
| --- | --- | --- | --- | --- | --- | --- | --- |
| -2.0 | 1.04 | 1.06 | 0.95 | -0.339 | 2.18 | P1 | 1.339 |
| 0.0 | 0.00 | 0.00 | 0.00 | 0.000 | 0.00 | P1 | 1.393 |
| 2.0 | 0.85 | 0.83 | 0.95 | 0.269 | -2.82 | P1 | 1.430 |

The elastic tensor gives this plane a biaxial modulus M of 14.8 GPa, an energy of M e² per volume, and a strain along the normal of -1.28 e. The strain energies depart from that as the response stops being linear.

A strain can split a band edge or change which band it is, so the gap's slope is given for each side, from the unstrained point and the nearest other. For each 1% by which the misfit rises it is +27 meV when squeezed and +19 meV when stretched.

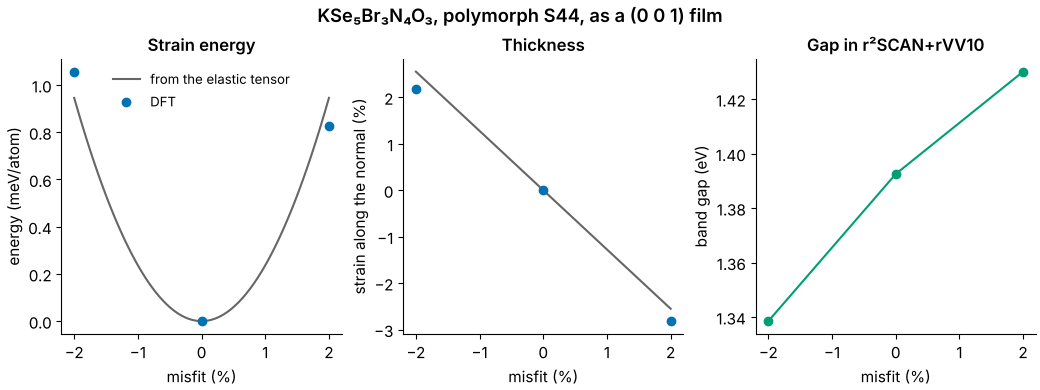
The strain energy of polymorph S44 when its (0 0 1) plane is stretched or squeezed equally in all directions (left), and its strain along the normal (middle) and its gap in DFT (right). The grey lines are what the elastic tensor predicts.

Too few pressures are left for a fit.

### Runs that are left out

The relaxation at 0.5 GPa is left out, since its atoms were still moving when it stopped, with a force of 189 meV/Å. Its last point was:

```
DAV:   8    -0.357081226394E+03   -0.65929E-06   -0.14290E-06  1448   0.114E-02
   1 F= -.35708123E+03 E0= -.35708123E+03  d E =-.420163E-27
  in kB       3.58867     3.67097     3.27529    -0.03188    -0.10423     0.19748
```

The last point's cell, positions and forces are:

```
  volume of cell :      771.04
      direct lattice vectors                 reciprocal lattice vectors
     6.596397810 -0.020860010 -0.141870776     0.151331476 -0.048894647 -0.005197985
     3.110314776  9.636934603 -0.097343475    -0.000240534  0.103578264 -0.026413465
     1.410915627  3.082975099 12.076788589     0.001775811  0.000260495  0.082529505

 POSITION                                       TOTAL-FORCE (eV/Angst)
 -----------------------------------------------------------------------------------
      6.78468      1.73059      3.08126         0.156561      0.070259      0.007592
      2.28114      4.65098      4.76913         0.013080      0.023249     -0.108818
      2.38416      4.88488      3.70070        -0.011702     -0.022355      0.104381
      1.22648      2.11380      3.23673        -0.156937     -0.072409     -0.004559
      5.90304      6.41791      3.37545         0.047532     -0.121527     -0.080053
      6.62853      9.70656      4.55829         0.022134     -0.006855     -0.186120
      6.74136      9.68473      3.46573        -0.027471      0.008913      0.186577
      6.13602      5.49071      2.83364        -0.044030      0.120599      0.078785
      3.85984      5.99443      7.68259        -0.004105     -0.002571      0.004227
      6.71438     11.87653      9.13763         0.009731     -0.000294      0.008422
      4.25802      8.22088      6.31329         0.003898     -0.011162      0.000339
      8.71290     10.16490      7.31493        -0.009851     -0.004372      0.021184
      4.34718     11.33297      6.58645        -0.000788      0.001589     -0.001755
      7.81170      8.76537      9.68491         0.004361     -0.001697      0.003016
      2.18530      3.88215      7.70642         0.000204      0.002433      0.000012
      6.14854      9.68110      7.49478        -0.002008     -0.000574      0.000348
      2.93441      6.11679     10.44399         0.002446      0.001548     -0.001286
      4.53977      6.60389      6.31339         0.003194      0.012232     -0.000824
      7.34549      3.99358      0.17573         0.001896      0.000822      0.000719
      6.51294      7.40451     11.81246        -0.002079     -0.004066      0.000264
      8.19392     11.46504      9.70035        -0.009965      0.003690     -0.005662
      6.38615      8.06911      0.01869        -0.001212      0.001068     -0.002877
      9.50269     10.69067      5.96380         0.006051      0.001743     -0.021472
      1.94668      0.29934      0.52892        -0.000461     -0.003249      0.001356
      9.49122      9.11685      0.36871         0.004620     -0.006255      0.008399
      9.13219      8.08732      8.94952        -0.003178      0.000801     -0.000444
      5.08349      3.21083      5.70941        -0.002084      0.002106     -0.000430
      4.06821      2.87780      1.30268         0.000234      0.002676     -0.001381
      7.11412      6.62609      6.85442        -0.001603     -0.000593     -0.000824
      6.23662      3.99849      9.90253        -0.001818     -0.000848      0.000179
      2.90595      7.98836      2.58085         0.001041      0.006213     -0.007226
      4.28514      9.48288     10.15467         0.002310     -0.001116     -0.002068
 -----------------------------------------------------------------------------------
    total drift:                                0.000973     -0.001046     -0.002214
```

The relaxation at 1.5 GPa is left out, since its atoms were still moving when it stopped, with a force of 576 meV/Å. Its last point was:

```
DAV:  10    -0.356800519969E+03   -0.18005E-06   -0.16704E-06  1512   0.112E-02
   1 F= -.35680052E+03 E0= -.35680052E+03  d E =-.406977E-27
  in kB      12.26515    13.20728    12.49734    -0.03951    -0.03807    -0.05638
```

The last point's cell, positions and forces are:

```
  volume of cell :      716.68
      direct lattice vectors                 reciprocal lattice vectors
     6.559191585  0.102344237 -0.239250653     0.153157220 -0.051983780 -0.003062431
     3.273147285  9.652970960 -0.160585525    -0.002640793  0.104026362 -0.027899489
     1.267728840  3.068169646 11.320017864     0.003199544  0.000377029  0.087878577

 POSITION                                       TOTAL-FORCE (eV/Angst)
 -----------------------------------------------------------------------------------
      7.27856      2.33530      2.96665         0.540223      0.053905      0.162589
      2.50431      5.15855      3.70028         0.032048      0.042989     -0.152869
      2.71863      5.35814      2.64045        -0.023831     -0.042575      0.155280
      1.74109      2.39810      3.58497        -0.551855     -0.072675     -0.148342
      6.00811      6.43614      2.86675         0.022513     -0.208439     -0.037075
      6.46098      9.58189      4.30486         0.075137     -0.038381     -0.397412
      6.71281      9.44597      3.24254        -0.076669      0.048875      0.404455
      6.12118      5.36529      2.64280        -0.024705      0.208664      0.035714
      3.76293      5.94773      7.04256         0.007480      0.009950     -0.026672
      6.67687     12.00528      8.48239         0.059967     -0.020166      0.002626
      4.11839      8.23825      5.79594        -0.004647     -0.025064     -0.002927
      8.40178     10.18138      6.60798        -0.012854     -0.010969     -0.012325
      4.13856     11.25754      6.31484        -0.033335     -0.011751     -0.004428
      7.68179      8.72270      9.04909        -0.021342      0.011174      0.015821
      2.07857      3.82703      6.88011         0.001887      0.013545      0.006091
      5.93509      9.62756      7.14881         0.001767      0.001175     -0.000764
      2.90871      5.96066      9.68597         0.007492     -0.011433     -0.004705
      4.44003      6.62807      5.70656        -0.005559      0.015913      0.025652
      7.41202      3.84098      0.12758        -0.019168     -0.004669      0.006178
      6.44031      7.26386     11.00623         0.013626     -0.017698      0.008109
      8.17880     11.53564      8.93641        -0.061832      0.016068     -0.001296
      6.64958      8.19238      0.02949        -0.008667      0.000850      0.002074
      9.32821     10.77921      5.38054         0.043189      0.005769      0.005888
      1.99529      0.39397      0.49452         0.002145      0.000733     -0.007229
      3.14025      9.18899      0.52257         0.003861     -0.009502      0.010680
      9.02647      8.13853      8.28028         0.012970     -0.003216     -0.022287
      4.85493      3.32322      5.13515         0.008957      0.006378     -0.002614
      4.17832      2.70773      1.24451         0.013644      0.017799     -0.014709
      7.00333      6.67801      6.23647        -0.002047     -0.004083     -0.002472
      6.16999      3.98486      9.07750         0.000091      0.012597     -0.000819
      3.22614      8.54044      2.79296        -0.002702      0.011532      0.003354
      4.11814      9.41518      9.78481         0.002217      0.002707     -0.005563
 -----------------------------------------------------------------------------------
    total drift:                               -0.000163      0.003392      0.004064
```

The relaxation at 3 GPa is left out, since its atoms were still moving when it stopped, with a force of 86 meV/Å. Its last point was:

```
DAV:   9    -0.356132338131E+03    0.16085E-07   -0.33346E-06  1832   0.140E-02
   1 F= -.35613234E+03 E0= -.35613234E+03  d E =-.347207E-26
  in kB      28.75506    28.97751    28.88468    -0.01992     0.00061    -0.02690
```

The last point's cell, positions and forces are:

```
  volume of cell :      671.52
      direct lattice vectors                 reciprocal lattice vectors
     6.266150531 -0.085609631 -0.161993542     0.158787480 -0.049016983 -0.005046008
     2.862914592  9.287003292 -0.124036320     0.000749137  0.107077664 -0.027610211
     1.271646937  2.941510520 11.442241917     0.002256155  0.000466787  0.087024721

 POSITION                                       TOTAL-FORCE (eV/Angst)
 -----------------------------------------------------------------------------------
      6.47159      1.77062      2.92930         0.082981      0.020916     -0.001590
      2.14263      4.51334      4.31949        -0.007226     -0.001271     -0.004967
      2.24831      4.76716      3.25589         0.007941      0.006389      0.006159
      1.28977      2.02448      3.15641        -0.081511     -0.021682      0.007712
      5.61925      6.17619      2.99138        -0.005492      0.049340      0.009213
      6.12106      9.29706      4.30313        -0.003569     -0.004020     -0.057882
      6.22076      9.22172      3.21256        -0.002068      0.005307      0.056361
      5.68463      5.11470      2.71614         0.006957     -0.049119     -0.009508
      3.73467      5.70144      7.26172        -0.012370     -0.014980      0.017159
      6.15307     11.47228      8.60002         0.000918     -0.001030     -0.000492
      3.86703      7.85662      5.75541        -0.000561     -0.009927     -0.003516
      8.17732      9.69912      6.91437        -0.011444     -0.006390      0.010482
      4.06435     10.84996      5.98159         0.006437      0.005729      0.003728
      7.26481      8.28334      9.16405         0.004118      0.000996     -0.000753
      1.89515      3.74538      7.19787        -0.001326     -0.000647     -0.002386
      5.63731      9.22104      7.13098         0.005159      0.008170      0.001476
      2.82318      5.78258      9.88243        -0.000007     -0.001149     -0.000320
      4.25721      6.26195      5.80628         0.014200      0.017093     -0.013710
      7.04808      3.71905      0.23535         0.003499     -0.002330     -0.001103
      6.09964      7.02963     11.15680        -0.004066      0.001299     -0.001165
      7.59847     10.97795      9.18010         0.002545     -0.000949     -0.005447
      5.80476      7.64866      0.08358         0.000338     -0.001109      0.001746
      8.84626     10.16454      5.47669         0.001510     -0.000173     -0.012301
      1.75375      0.32932      0.53166        -0.001747      0.000787      0.002402
      8.71771      8.76174      0.49347         0.000397     -0.004134     -0.000497
      8.64451      7.69093      8.44065        -0.003711      0.003775      0.001467
      4.74085      3.06654      5.38623        -0.003708      0.004657     -0.003320
      3.81933      2.70634      1.34524        -0.000466     -0.001161      0.004540
      6.82375      6.43712      6.17970        -0.002992     -0.003071     -0.002036
      5.95421      3.82673      9.49936         0.000296     -0.001193      0.000863
      2.70632      7.83615      2.77956         0.006045      0.001293     -0.003894
      3.96479      9.21720      9.81516        -0.001076     -0.001415      0.001578
 -----------------------------------------------------------------------------------
    total drift:                                0.003041      0.002860     -0.001353
```

### How far to trust it

These runs follow this polymorph alone, in its own cell and symmetry, so they would miss most transitions. These gaps are those of r²SCAN+rVV10, which are usually too small, so their changes mean more than their sizes.
